# Inelastic neutron scattering: K6Rb6Tl6Hg7Au7F32, polymorph S57

The nominal charges in K6Rb6Tl6Hg7Au7F32 are K +1, Rb +1, Tl +1, Hg +1, Au +1 and F -1.

The phonons here are calculated in the learned interatomic potential that was used for the structure search.

A neutron that creates a phonon loses that phonon's energy, so the scattering at each momentum transfer Q maps the spectrum. For one mode of angular frequency ω and eigenvector e, the strength is |Σ b·exp(−Q·U·Q/2)·(Q·e)/√m|²·(n + 1)·ħ/(2ω). Σ runs over the primitive cell's N atoms, b is the natural element's coherent scattering length in pymatgen's table, U the atom's mean square displacement, m its mass and n the mode's occupation. The dynamical matrix is taken at Q with the atoms' positions in its phases, so e already holds the phase factor through which the atoms interfere. S(Q, E) is the sum of the strengths in an energy bin, averaged over the directions of Q, and divided by N and by the bin's width. Modes under 0.1 THz are left out.

## Polymorph S57

The phonons are the learned potential's, from a supercell of 2176 atoms. In each of 40 shells of Q, 0.25 1/Å thick, 100 vectors were drawn at random. The table gives S(Q, E) in thousandths of fm² per meV and atom, averaged over ranges of Q in 1/Å. Empty rows are skipped. Below the optical modes the scattering comes from few of the vectors, and is the least sure. Warming fills the low modes, but its thermal factor also weakens every one-phonon line, so the warm spectrum can lie under the cold one at high energies.

| Energy (meV) | 20 K, Q 0 to 2 | 20 K, Q 2 to 4 | 20 K, Q 4 to 6 | 20 K, Q 6 to 8 | 20 K, Q 8 to 10 | 300 K, Q 2 to 10 |
| --- | --- | --- | --- | --- | --- | --- |
| 0.0 to 1.5 | 2.2 | 40.2 | 91.3 | 146.2 | 263.1 | 599.6 |
| 1.5 to 3.1 | 7.5 | 100.6 | 246.5 | 463.7 | 643.5 | 1143.3 |
| 3.1 to 4.6 | 9.3 | 119.9 | 289.4 | 530.8 | 795.2 | 980.8 |
| 4.6 to 6.2 | 7.8 | 100.3 | 236.6 | 437.7 | 657.3 | 666.3 |
| 6.2 to 7.7 | 6.3 | 80.3 | 190.4 | 347.5 | 520.1 | 438.7 |
| 7.7 to 9.2 | 5.8 | 63.5 | 153.3 | 276.7 | 405.6 | 294.1 |
| 9.2 to 10.8 | 4.5 | 47.3 | 112.6 | 203.8 | 290.9 | 185.6 |
| 10.8 to 12.3 | 3.7 | 39.4 | 96.7 | 162.4 | 236.4 | 134.0 |
| 12.3 to 13.9 | 5.0 | 47.3 | 114.5 | 199.7 | 275.7 | 138.8 |
| 13.9 to 15.4 | 3.7 | 33.2 | 79.6 | 141.2 | 195.7 | 91.5 |
| 15.4 to 16.9 | 3.9 | 33.1 | 82.0 | 143.7 | 194.2 | 83.6 |
| 16.9 to 18.5 | 3.9 | 30.1 | 73.4 | 121.8 | 174.8 | 71.8 |
| 18.5 to 20.0 | 3.5 | 23.4 | 58.0 | 103.6 | 141.6 | 56.3 |
| 20.0 to 21.6 | 3.4 | 24.7 | 60.7 | 104.6 | 141.2 | 54.3 |
| 21.6 to 23.1 | 4.3 | 25.7 | 63.7 | 110.0 | 150.6 | 54.3 |
| 23.1 to 24.6 | 3.3 | 20.3 | 49.9 | 82.7 | 113.5 | 38.4 |
| 24.6 to 26.2 | 3.4 | 19.8 | 49.6 | 84.0 | 116.0 | 38.3 |
| 26.2 to 27.7 | 3.4 | 17.6 | 45.3 | 75.2 | 105.7 | 34.3 |
| 27.7 to 29.3 | 3.1 | 16.3 | 41.4 | 71.5 | 97.1 | 30.9 |
| 29.3 to 30.8 | 2.4 | 12.3 | 30.5 | 51.7 | 75.1 | 23.0 |
| 30.8 to 32.3 | 2.9 | 14.7 | 37.7 | 64.7 | 85.8 | 27.9 |
| 32.3 to 33.9 | 2.3 | 11.1 | 27.1 | 46.5 | 67.9 | 20.3 |
| 33.9 to 35.4 | 1.0 | 5.2 | 13.2 | 22.6 | 31.1 | 9.3 |
| 35.4 to 37.0 | 0.5 | 3.2 | 8.3 | 13.5 | 19.1 | 5.9 |
| 37.0 to 38.5 | 0.8 | 4.9 | 13.1 | 21.9 | 31.1 | 9.5 |
| 38.5 to 40.0 | 0.7 | 6.1 | 16.6 | 28.0 | 37.5 | 11.3 |
| 40.0 to 41.6 | 1.4 | 8.5 | 21.8 | 35.4 | 50.8 | 14.6 |
| 41.6 to 43.1 | 0.9 | 5.1 | 13.0 | 23.4 | 32.2 | 9.0 |
| 43.1 to 44.7 | 1.3 | 6.1 | 17.0 | 28.2 | 39.7 | 11.5 |
| 44.7 to 46.2 | 1.3 | 6.1 | 15.8 | 26.9 | 38.2 | 10.5 |
| 46.2 to 47.7 | 0.9 | 4.3 | 12.3 | 19.7 | 27.7 | 7.7 |
| 47.7 to 49.3 | 1.0 | 4.2 | 12.4 | 20.6 | 28.4 | 7.9 |
| 49.3 to 50.8 | 0.8 | 3.6 | 9.8 | 16.9 | 24.3 | 6.2 |
| 50.8 to 52.4 | 0.7 | 2.9 | 7.9 | 13.4 | 18.3 | 5.0 |
| 52.4 to 53.9 | 0.4 | 1.9 | 5.2 | 8.7 | 13.4 | 3.3 |
| 53.9 to 55.4 | 0.4 | 1.6 | 4.4 | 7.9 | 10.8 | 2.7 |
| 57.0 to 58.5 | 0.8 | 3.5 | 9.0 | 14.5 | 22.2 | 5.7 |
| 58.5 to 60.1 | 0.5 | 1.9 | 4.4 | 7.5 | 10.8 | 2.8 |

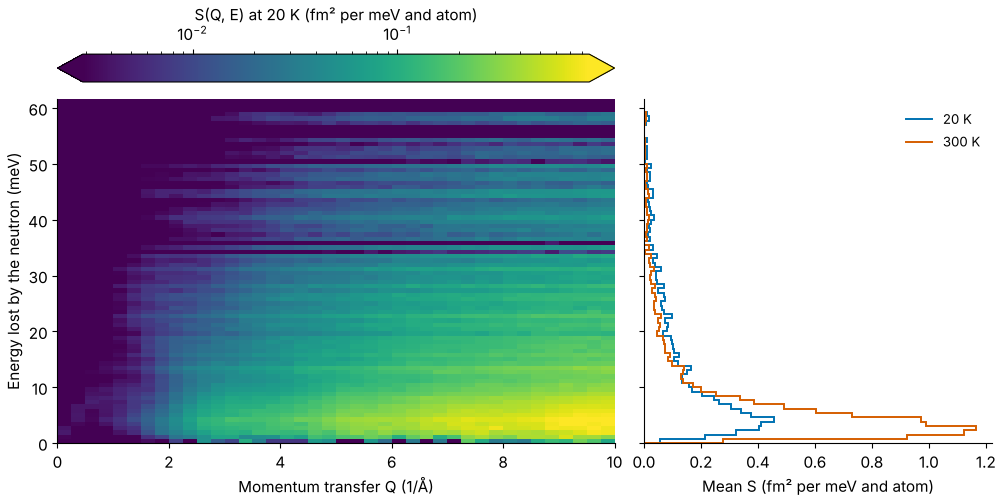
The coherent one-phonon scattering by a powder of S57 at 20 K (left, on a logarithmic scale), and its mean over Q from 2 to 10 1/Å at two temperatures (right). The speckle comes from sampling 100 vectors in each shell of Q.

These are the peaks of the mean spectrum at 20 K. A peak is a bin, 0.77 meV wide, that stands over three combined standard errors above the dip between it and any higher one. The search starts after the first bin that lies wholly above 0.1 THz, and at most the ten highest are listed.

| Energy (meV) | THz | S (fm² per meV and atom) | Standard error of S over ten batches of directions |
| --- | --- | --- | --- |
| 4.2 | 1.02 | 0.4576 | ±0.0052 |
| 13.5 | 3.26 | 0.1668 | ±0.0018 |
| 15.8 | 3.82 | 0.1223 | ±0.0007 |
| 21.2 | 5.12 | 0.0862 | ±0.0007 |
| 22.7 | 5.49 | 0.0998 | ±0.0011 |
| 25.8 | 6.24 | 0.0741 | ±0.0010 |
| 28.1 | 6.80 | 0.0690 | ±0.0007 |
| 31.2 | 7.54 | 0.0614 | ±0.0005 |
| 33.5 | 8.10 | 0.0445 | ±0.0007 |
| 40.4 | 9.77 | 0.0339 | ±0.0006 |

## Limits

As a test, six supercells were drawn from the harmonic phonons' own distribution of displacements, with zero-point motion. This is the rms force that the harmonic constants miss in them, as a share of the whole, at the first of 100, 300 and 600 K where it passes 40%. The test's supercell is smaller than the phonons', and has harmonic constants of its own. A large share need not shift an element's mean frequency much.

| T (K) | All atoms of S57 | F | K | Rb | Au | Hg | Tl |
| --- | --- | --- | --- | --- | --- | --- | --- |
| 300 | 44% | 44% | 49% | 45% | 42% | 46% | 40% |

The bars cover the sampling alone. Incoherent scattering, absorption, scattering by several phonons and the modes' widths are left out, as is which Q and E an instrument can reach. For these phonons DFT's structure of S57 was relaxed afresh in the learned potential, which changed it by 0.9% in volume and up to 0.61 Å in an atom's place. The phonons are those of the result, which can differ from the search's structure too. In S57 44% of the rms force at 300 K isn't harmonic, so its values at that temperature and above are rough. No separate long-range electric term is added to the phonons, so the splitting of longitudinal from transverse optical modes is missing at Γ and rough near it. Neutrons are strongly absorbed by natural Hg, and that absorption is left out.
